# Infrared spectrum and reflectivity: Na13Li5Cu4Ag2Cl24, polymorph F3

The nominal charges in Na13Li5Cu4Ag2Cl24 are Na +1, Li +1, Cu +1, Ag +1 and Cl -1.

The state of this polymorph that was run is F3-3.

## The lines

A vibration absorbs infrared light if it moves charge. Its dipole p is the sum over the atoms of the Born charge times the mass-weighted eigenvector over the root of the mass. The modes are from r²SCAN+rVV10 and the Born charges from r²SCAN, both in our DFT code. A line's strength, averaged over directions, is 974.88 |p|² in km/mol of cells, with p in e/√amu. For the strongest, at 174 cm⁻¹ (A), that is 974.88 × 0.33891 = 330.4 km/mol, and the cell holds one formula unit.

| cm⁻¹ | µm | Symmetry | Strength (km/mol per formula unit) | Share of all (%) | Share along x, y, z (%) | Kinetic energy and motion |
| --- | --- | --- | --- | --- | --- | --- |
| 31.1 | 321.8 | A | 41.7 | 0.5 | 5 16 79 | Cu 85% |
| 36.5 | 273.9 | A | 12.9 | 0.2 | 20 79 1 | Cu 73%, Ag 18% |
| 39.5 | 252.9 | A | 50.2 | 0.6 | 17 77 6 | Cu 43%, Ag 39% |
| 43.3 | 231.0 | A | 73.5 | 0.9 | 35 17 48 | Ag 50%, Cl 25%, Cu 19% |
| 45.4 | 220.1 | A | 9.88 | 0.1 | 2 27 71 | Cu 61%, Ag 28% |
| 47.0 | 212.7 | A | 8.29 | 0.1 | 13 38 49 | Cu 51%, Ag 34% |
| 48.2 | 207.4 | A | 3.44 | 0.0 | 68 32 0 | Ag 49%, Cu 36% |
| 50.3 | 199.0 | A | 29.7 | 0.4 | 52 24 24 | Cu 68% |
| 53.9 | 185.6 | A | 8.23 | 0.1 | 2 49 49 | Ag 51%, Cl 28% |
| 55.5 | 180.1 | A | 20.8 | 0.3 | 6 0 93 | Cl 34%, Ag 31%, Cu 25% |
| 56.5 | 177.1 | A | 23.3 | 0.3 | 87 5 7 | Ag 42%, Cu 29%, Cl 24% |
| 61.6 | 162.3 | A | 4.19 | 0.1 | 13 3 84 | Cu 42%, Cl 34%, Ag 16% |
| 62.8 | 159.2 | A | 7.84 | 0.1 | 1 34 65 | Cl 48%, Cu 38% |
| 64.1 | 155.9 | A | 13.0 | 0.2 | 2 97 1 | Cu 51%, Cl 27% |
| 64.9 | 154.0 | A | 5.49 | 0.1 | 11 6 83 | Cu 42%, Cl 41% |
| 66.2 | 151.1 | A | 2.15 | 0.0 | 25 47 28 | Cl 44%, Cu 31% |
| 68.2 | 146.6 | A | 25.8 | 0.3 | 31 5 64 | Cl 49%, Cu 27% |
| 73.9 | 135.4 | A | 23.4 | 0.3 | 13 0 87 | Cl 43%, Cu 32% |
| 74.8 | 133.7 | A | 11.9 | 0.2 | 0 62 38 | Cu 55%, Cl 27% |
| 76.9 | 130.1 | A | 12.7 | 0.2 | 0 81 19 | Cl 53%, Cu 19%, Na 18% |
| 78.9 | 126.7 | A | 24.5 | 0.3 | 74 0 26 | Cl 73%, Na 15% |
| 80.9 | 123.6 | A | 5.67 | 0.1 | 66 23 12 | Cl 63%, Na 29% |
| 83.1 | 120.3 | A | 1.50 | 0.0 | 10 4 86 | Cl 65%, Na 25% |
| 84.6 | 118.2 | A | 5.19 | 0.1 | 27 44 29 | Cl 66%, Na 28% |
| 86.1 | 116.2 | A | 16.6 | 0.2 | 65 33 1 | Cl 70%, Na 25% |
| 90.6 | 110.4 | A | 24.3 | 0.3 | 72 0 28 | Cl 66%, Na 26% |
| 92.8 | 107.8 | A | 25.9 | 0.3 | 19 24 56 | Cl 58%, Na 29% |
| 93.6 | 106.8 | A | 0.618 | 0.0 | 24 58 18 | Cl 62%, Na 31% |
| 93.9 | 106.4 | A | 14.8 | 0.2 | 21 49 31 | Cl 72%, Na 18% |
| 95.8 | 104.4 | A | 58.1 | 0.7 | 1 57 42 | Cl 67%, Na 19% |
| 96.3 | 103.8 | A | 5.84 | 0.1 | 5 54 41 | Cl 62%, Na 32% |
| 97.7 | 102.3 | A | 24.1 | 0.3 | 71 2 27 | Cl 68%, Na 23% |
| 101.6 | 98.4 | A | 11.7 | 0.2 | 19 33 48 | Cl 64%, Na 27% |
| 101.8 | 98.2 | A | 8.59 | 0.1 | 79 1 20 | Cl 65%, Na 28% |
| 103.4 | 96.8 | A | 5.67 | 0.1 | 11 77 12 | Cl 64%, Na 23% |
| 104.7 | 95.5 | A | 57.4 | 0.7 | 56 40 5 | Cl 71%, Na 21% |
| 106.2 | 94.2 | A | 24.2 | 0.3 | 12 48 40 | Cl 64%, Na 29% |
| 107.0 | 93.5 | A | 3.71 | 0.0 | 94 6 0 | Cl 67%, Na 24% |
| 110.1 | 90.8 | A | 4.49 | 0.1 | 18 4 78 | Cl 61%, Na 32% |
| 110.5 | 90.5 | A | 68.7 | 0.9 | 77 8 15 | Cl 70%, Na 22% |
| 112.3 | 89.1 | A | 12.9 | 0.2 | 4 1 95 | Cl 65%, Na 30% |
| 114.3 | 87.5 | A | 38.1 | 0.5 | 43 16 41 | Cl 70%, Na 20% |
| 114.7 | 87.2 | A | 27.4 | 0.4 | 25 4 71 | Cl 66%, Na 27% |
| 116.4 | 85.9 | A | 22.0 | 0.3 | 10 81 9 | Cl 65%, Na 28% |
| 117.4 | 85.2 | A | 35.7 | 0.5 | 51 45 4 | Cl 68%, Na 26% |
| 121.4 | 82.3 | A | 27.0 | 0.3 | 48 22 30 | Cl 73%, Na 21% |
| 123.0 | 81.3 | A | 9.02 | 0.1 | 21 74 5 | Cl 65%, Na 23% |
| 125.0 | 80.0 | A | 20.9 | 0.3 | 2 78 20 | Cl 63%, Na 31% |
| 125.7 | 79.5 | A | 34.5 | 0.4 | 14 23 63 | Cl 59%, Na 36% |
| 127.5 | 78.4 | A | 2.98 | 0.0 | 14 57 30 | Cl 65%, Na 29% |
| 127.8 | 78.2 | A | 63.4 | 0.8 | 16 74 10 | Cl 65%, Na 30% |
| 129.4 | 77.3 | A | 7.42 | 0.1 | 25 65 10 | Cl 70%, Na 25% |
| 130.3 | 76.7 | A | 7.49 | 0.1 | 5 91 4 | Cl 64%, Na 30% |
| 131.6 | 76.0 | A | 64.2 | 0.8 | 41 51 8 | Cl 74%, Na 21% |
| 133.2 | 75.1 | A | 1.62 | 0.0 | 55 25 20 | Cl 64%, Na 32% |
| 133.8 | 74.7 | A | 30.6 | 0.4 | 5 1 94 | Cl 61%, Na 34% |
| 134.5 | 74.4 | A | 78.3 | 1.0 | 5 67 28 | Cl 62%, Na 26% |
| 136.9 | 73.0 | A | 53.1 | 0.7 | 1 38 61 | Cl 56%, Na 37% |
| 138.7 | 72.1 | A | 16.4 | 0.2 | 6 29 65 | Cl 61%, Na 33% |
| 140.9 | 71.0 | A | 81.2 | 1.0 | 63 20 18 | Cl 64%, Na 30% |
| 142.1 | 70.4 | A | 2.92 | 0.0 | 42 36 22 | Cl 54%, Na 37% |
| 143.4 | 69.7 | A | 16.8 | 0.2 | 1 36 63 | Cl 65%, Na 31% |
| 144.1 | 69.4 | A | 26.2 | 0.3 | 22 8 70 | Cl 62%, Na 30% |
| 145.2 | 68.9 | A | 63.0 | 0.8 | 0 37 63 | Cl 61%, Na 31% |
| 148.1 | 67.5 | A | 8.99 | 0.1 | 0 84 16 | Cl 65%, Na 31% |
| 150.3 | 66.5 | A | 12.9 | 0.2 | 3 59 38 | Cl 51%, Na 43% |
| 150.9 | 66.3 | A | 23.6 | 0.3 | 0 36 64 | Cl 58%, Na 36% |
| 151.5 | 66.0 | A | 1.76 | 0.0 | 60 13 27 | Cl 65%, Na 32% |
| 153.8 | 65.0 | A | 68.1 | 0.9 | 37 20 44 | Cl 46%, Na 35%, Li 18% |
| 155.0 | 64.5 | A | 3.77 | 0.0 | 1 33 67 | Cl 65%, Na 31% |
| 155.8 | 64.2 | A | 37.3 | 0.5 | 41 38 20 | Cl 59%, Na 35% |
| 156.8 | 63.8 | A | 48.7 | 0.6 | 84 1 15 | Cl 56%, Na 36% |
| 157.6 | 63.5 | A | 171 | 2.2 | 1 4 95 | Cl 51%, Na 44% |
| 159.7 | 62.6 | A | 63.4 | 0.8 | 51 8 41 | Cl 55%, Na 28% |
| 161.0 | 62.1 | A | 62.0 | 0.8 | 60 1 39 | Cl 49%, Na 39% |
| 163.6 | 61.1 | A | 74.4 | 1.0 | 32 3 65 | Cl 54%, Na 28%, Li 17% |
| 164.1 | 60.9 | A | 79.7 | 1.0 | 25 16 59 | Cl 62%, Na 30% |
| 164.6 | 60.7 | A | 26.3 | 0.3 | 11 0 89 | Na 47%, Cl 45% |
| 166.2 | 60.2 | A | 60.6 | 0.8 | 16 16 69 | Cl 53%, Na 35% |
| 167.6 | 59.7 | A | 104 | 1.3 | 3 81 16 | Cl 63%, Na 28% |
| 169.4 | 59.0 | A | 2.65 | 0.0 | 49 51 0 | Cl 60%, Na 32% |
| 170.2 | 58.8 | A | 22.5 | 0.3 | 21 0 78 | Cl 56%, Na 32% |
| 171.3 | 58.4 | A | 107 | 1.4 | 17 61 22 | Cl 60%, Na 28% |
| 173.8 | 57.5 | A | 330 | 4.3 | 42 58 0 | Cl 53%, Na 41% |
| 176.9 | 56.5 | A | 21.0 | 0.3 | 95 0 5 | Cl 66%, Na 25% |
| 177.7 | 56.3 | A | 253 | 3.3 | 25 0 75 | Cl 51%, Na 39% |
| 179.7 | 55.7 | A | 25.8 | 0.3 | 10 0 90 | Cl 55%, Na 28% |
| 180.4 | 55.4 | A | 13.4 | 0.2 | 52 14 34 | Cl 53%, Na 35% |
| 181.8 | 55.0 | A | 1.36 | 0.0 | 0 15 85 | Cl 45%, Na 42% |
| 184.2 | 54.3 | A | 12.8 | 0.2 | 32 35 32 | Cl 55%, Na 36% |
| 185.0 | 54.0 | A | 145 | 1.9 | 25 71 4 | Na 44%, Cl 43% |
| 186.2 | 53.7 | A | 12.3 | 0.2 | 8 8 84 | Cl 52%, Na 35% |
| 186.7 | 53.6 | A | 105 | 1.4 | 47 50 2 | Cl 61%, Na 32% |
| 187.6 | 53.3 | A | 27.1 | 0.3 | 1 67 32 | Cl 48%, Na 43% |
| 190.7 | 52.4 | A | 83.6 | 1.1 | 93 7 1 | Cl 55%, Na 36% |
| 191.5 | 52.2 | A | 71.5 | 0.9 | 74 6 20 | Cl 50%, Na 39% |
| 193.4 | 51.7 | A | 182 | 2.3 | 35 65 0 | Na 46%, Cl 45% |
| 195.2 | 51.2 | A | 57.7 | 0.7 | 24 76 1 | Cl 45%, Na 42% |
| 196.4 | 50.9 | A | 88.5 | 1.1 | 56 24 20 | Cl 54%, Na 36% |
| 197.1 | 50.7 | A | 89.7 | 1.2 | 3 60 37 | Cl 48%, Na 43% |
| 199.3 | 50.2 | A | 57.9 | 0.7 | 100 0 0 | Cl 49%, Na 43% |
| 201.3 | 49.7 | A | 54.9 | 0.7 | 5 66 29 | Cl 51%, Na 43% |
| 202.1 | 49.5 | A | 116 | 1.5 | 60 13 28 | Cl 54%, Na 41% |
| 204.3 | 48.9 | A | 141 | 1.8 | 11 5 84 | Na 44%, Cl 37%, Li 18% |
| 205.6 | 48.6 | A | 90.1 | 1.2 | 14 75 11 | Cl 52%, Na 40% |
| 207.4 | 48.2 | A | 67.9 | 0.9 | 18 61 21 | Cl 55%, Na 24%, Li 16% |
| 207.9 | 48.1 | A | 102 | 1.3 | 6 75 20 | Cl 46%, Na 40% |
| 210.8 | 47.4 | A | 64.9 | 0.8 | 41 52 7 | Na 43%, Cl 41%, Li 15% |
| 211.9 | 47.2 | A | 97.6 | 1.3 | 41 1 58 | Na 45%, Cl 37%, Li 17% |
| 212.6 | 47.0 | A | 56.7 | 0.7 | 80 15 5 | Cl 47%, Na 44% |
| 213.5 | 46.8 | A | 36.4 | 0.5 | 18 8 74 | Cl 50%, Na 42% |
| 215.3 | 46.4 | A | 6.99 | 0.1 | 6 82 12 | Cl 42%, Na 37%, Li 20% |
| 217.2 | 46.0 | A | 67.6 | 0.9 | 58 1 42 | Cl 48%, Na 36% |
| 218.9 | 45.7 | A | 25.4 | 0.3 | 0 70 30 | Na 45%, Cl 44% |
| 220.4 | 45.4 | A | 117 | 1.5 | 0 67 33 | Cl 46%, Na 45% |
| 221.1 | 45.2 | A | 126 | 1.6 | 54 15 30 | Na 52%, Cl 41% |
| 222.2 | 45.0 | A | 141 | 1.8 | 14 0 86 | Na 51%, Cl 42% |
| 225.3 | 44.4 | A | 111 | 1.4 | 65 10 24 | Na 47%, Cl 44% |
| 225.9 | 44.3 | A | 34.7 | 0.4 | 96 3 2 | Cl 57%, Na 37% |
| 227.5 | 44.0 | A | 4.04 | 0.1 | 2 84 15 | Cl 60%, Na 35% |
| 229.0 | 43.7 | A | 15.0 | 0.2 | 0 81 19 | Na 45%, Cl 40% |
| 231.4 | 43.2 | A | 223 | 2.9 | 99 0 1 | Li 45%, Cl 28%, Na 26% |
| 231.8 | 43.1 | A | 14.5 | 0.2 | 5 76 19 | Cl 50%, Na 41% |
| 233.1 | 42.9 | A | 224 | 2.9 | 53 46 1 | Na 48%, Cl 43% |
| 235.8 | 42.4 | A | 50.2 | 0.6 | 4 95 1 | Cl 45%, Na 33%, Li 22% |
| 236.5 | 42.3 | A | 87.0 | 1.1 | 70 21 9 | Cl 47%, Na 30%, Li 22% |
| 242.2 | 41.3 | A | 137 | 1.8 | 46 30 23 | Cl 63%, Li 26% |
| 243.1 | 41.1 | A | 93.7 | 1.2 | 69 22 9 | Cl 75%, Li 15%; stretches Cu–Cl |
| 245.9 | 40.7 | A | 65.1 | 0.8 | 0 0 100 | Na 45%, Cl 38%, Li 16% |
| 249.7 | 40.0 | A | 67.9 | 0.9 | 40 19 41 | Li 40%, Cl 34%, Na 25% |
| 266.2 | 37.6 | A | 102 | 1.3 | 42 12 47 | Li 42%, Cl 28%, Na 19% |
| 272.5 | 36.7 | A | 237 | 3.1 | 11 6 83 | Li 53%, Cl 27% |
| 273.9 | 36.5 | A | 44.9 | 0.6 | 11 9 80 | Cl 42%, Li 26%, Cu 25%; stretches Cu–Cl out of phase |
| 277.5 | 36.0 | A | 37.3 | 0.5 | 0 99 0 | Li 38%, Cl 37%, Cu 17% |
| 285.7 | 35.0 | A | 164 | 2.1 | 23 75 2 | Li 79% |
| 286.8 | 34.9 | A | 25.1 | 0.3 | 61 38 1 | Li 53%, Cl 29% |
| 294.1 | 34.0 | A | 128 | 1.7 | 6 76 17 | Li 71%, Cl 15% |
| 305.2 | 32.8 | A | 128 | 1.6 | 24 7 69 | Li 81% |
| 313.9 | 31.9 | A | 85.8 | 1.1 | 51 46 3 | Li 71%, Cl 16% |
| 319.6 | 31.3 | A | 89.8 | 1.2 | 0 91 9 | Cl 42%, Cu 35%, Li 22%; stretches Cu–Cl out of phase |
| 325.3 | 30.7 | A | 192 | 2.5 | 13 45 42 | Li 84% |

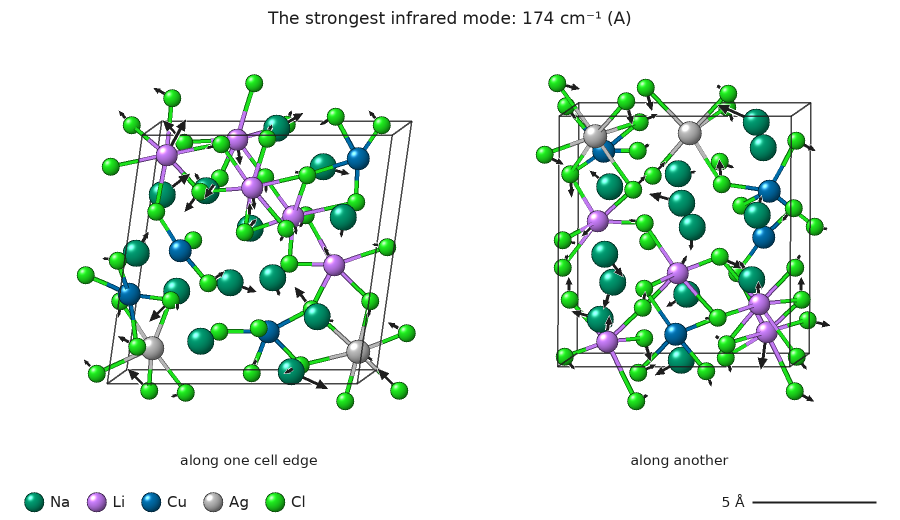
The strongest infrared mode of polymorph F3 of Na13Li5Cu4Ag2Cl24, at 174 cm⁻¹ (A). Its kinetic energy and motion: Cl 53%, Na 41%. The arrows give the atoms' displacements, much enlarged and seen along two edges of the cell. Those under 15% of the largest are left out.

## The spectrum

A line's oscillator tensor is S(αβ) = 4π(e²/4πε₀) p(α) p(β)/V, with e²/4πε₀ = 14.400 eV Å and V = 970.24 Å³, times 521.47² to put it in cm⁻². With ε∞, from the permittivity's run, in the last row:

| cm⁻¹ | S xx | yy | zz | yz | xz | xy |
| --- | --- | --- | --- | --- | --- | --- |
| 31.1 | 104 | 342 | 1723 | 768 | 423 | 188 |
| 36.5 | 133 | 531 | 6 | -56 | 28 | -266 |
| 39.5 | 442 | 2012 | 159 | -565 | 265 | -942 |
| 43.3 | 1320 | 664 | 1840 | -1106 | -1559 | 937 |
| 45.4 | 12 | 138 | 364 | 224 | -65 | -40 |
| 47.0 | 55 | 165 | 211 | -187 | -108 | 96 |
| 48.2 | 121 | 57 | 0 | 3 | 4 | 84 |
| 50.3 | 808 | 367 | 373 | -370 | -549 | 545 |
| 53.9 | 10 | 208 | 211 | 209 | 45 | 45 |
| 55.5 | 69 | 3 | 1011 | -56 | -265 | 15 |
| 56.5 | 1061 | 63 | 90 | -75 | 310 | -258 |
| 61.6 | 28 | 7 | 182 | 37 | -72 | -14 |
| 62.8 | 2 | 139 | 266 | -192 | -26 | 19 |
| 64.1 | 10 | 654 | 10 | 79 | -10 | -82 |
| 64.9 | 31 | 17 | 238 | 64 | -85 | -23 |
| 66.2 | 28 | 53 | 31 | -41 | -29 | 38 |
| 68.2 | 413 | 64 | 864 | -235 | -597 | 162 |
| 73.9 | 153 | 0 | 1063 | -15 | -404 | 6 |
| 74.8 | 2 | 384 | 234 | -300 | 20 | -25 |
| 76.9 | 2 | 532 | 127 | 260 | 15 | 32 |
| 78.9 | 943 | 0 | 331 | -2 | 559 | -4 |
| 80.9 | 194 | 66 | 35 | 48 | -82 | -113 |
| 83.1 | 8 | 3 | 67 | 14 | 23 | 5 |
| 84.6 | 74 | 118 | 78 | -96 | -76 | 94 |
| 86.1 | 567 | 286 | 13 | 61 | -86 | -403 |
| 90.6 | 905 | 4 | 356 | -39 | 567 | -62 |
| 92.8 | 261 | 328 | 759 | -499 | 445 | -293 |
| 93.6 | 8 | 19 | 6 | 10 | 7 | 12 |
| 93.9 | 158 | 374 | 237 | -298 | -194 | 243 |
| 95.8 | 23 | 1732 | 1267 | -1481 | 172 | -201 |
| 96.3 | 14 | 165 | 125 | 143 | -42 | -48 |
| 97.7 | 884 | 26 | 343 | -95 | -551 | 153 |
| 101.6 | 115 | 199 | 294 | 242 | -184 | -151 |
| 101.8 | 353 | 5 | 89 | 21 | 178 | 41 |
| 103.4 | 32 | 227 | 37 | -91 | 34 | -85 |
| 104.7 | 1660 | 1186 | 138 | -405 | -479 | 1403 |
| 106.2 | 149 | 608 | 499 | -551 | -273 | 301 |
| 107.0 | 182 | 11 | 0 | 2 | -7 | -45 |
| 110.1 | 42 | 9 | 183 | -40 | -88 | 19 |
| 110.5 | 2748 | 285 | 543 | -393 | -1221 | 884 |
| 112.3 | 26 | 7 | 637 | 66 | 128 | 13 |
| 114.3 | 847 | 326 | 811 | -514 | -829 | 526 |
| 114.7 | 360 | 58 | 1009 | -241 | -603 | 144 |
| 116.4 | 113 | 932 | 100 | 305 | 106 | 324 |
| 117.4 | 939 | 843 | 76 | -253 | -267 | 889 |
| 121.4 | 680 | 304 | 421 | -358 | -535 | 455 |
| 123.0 | 97 | 346 | 25 | 94 | 50 | 184 |
| 125.0 | 21 | 845 | 222 | -433 | -68 | 133 |
| 125.7 | 245 | 415 | 1135 | -686 | 528 | -319 |
| 127.5 | 21 | 88 | 46 | 64 | -31 | -43 |
| 127.8 | 525 | 2453 | 319 | 885 | 409 | 1135 |
| 129.4 | 96 | 253 | 37 | 97 | -60 | -156 |
| 130.3 | 19 | 356 | 15 | -73 | -17 | 82 |
| 131.6 | 1361 | 1716 | 265 | -674 | -600 | 1528 |
| 133.2 | 46 | 21 | 17 | -19 | -28 | 31 |
| 133.8 | 86 | 12 | 1493 | 137 | -359 | -33 |
| 134.5 | 210 | 2722 | 1138 | -1760 | -489 | 757 |
| 136.9 | 30 | 1049 | 1685 | 1329 | -225 | -178 |
| 138.7 | 50 | 245 | 560 | 371 | 167 | 111 |
| 140.9 | 2651 | 825 | 750 | -787 | -1410 | 1479 |
| 142.1 | 64 | 54 | 34 | 43 | -46 | -59 |
| 143.4 | 7 | 314 | 552 | -417 | 60 | -45 |
| 144.1 | 305 | 106 | 951 | -317 | 539 | -180 |
| 145.2 | 15 | 1208 | 2053 | 1574 | -174 | -134 |
| 148.1 | 1 | 394 | 73 | -170 | 7 | -16 |
| 150.3 | 21 | 398 | 253 | -317 | -73 | 92 |
| 150.9 | 0 | 446 | 780 | 590 | 6 | 4 |
| 151.5 | 55 | 12 | 25 | -17 | 37 | -26 |
| 153.8 | 1299 | 699 | 1545 | 1039 | 1417 | 953 |
| 155.0 | 1 | 64 | 130 | -91 | 14 | -10 |
| 155.8 | 798 | 745 | 396 | -543 | -562 | 771 |
| 156.8 | 2130 | 31 | 374 | -107 | -893 | 256 |
| 157.6 | 112 | 365 | 8399 | 1752 | 971 | 203 |
| 159.7 | 1677 | 259 | 1363 | -594 | -1512 | 659 |
| 161.0 | 1921 | 35 | 1269 | -212 | -1561 | 261 |
| 163.6 | 1225 | 113 | 2533 | 536 | 1761 | 373 |
| 164.1 | 1032 | 674 | 2441 | 1283 | 1587 | 834 |
| 164.6 | 155 | 0 | 1214 | -1 | -433 | 0 |
| 166.2 | 489 | 495 | 2170 | 1036 | 1030 | 492 |
| 167.6 | 164 | 4381 | 843 | 1921 | 372 | 848 |
| 169.4 | 67 | 71 | 0 | -3 | 3 | -69 |
| 170.2 | 250 | 5 | 915 | 66 | -478 | -34 |
| 171.3 | 977 | 3412 | 1203 | -2026 | -1084 | 1826 |
| 173.8 | 7264 | 9888 | 36 | -600 | 515 | -8475 |
| 176.9 | 1035 | 3 | 55 | 13 | 238 | 57 |
| 177.7 | 3263 | 19 | 9901 | 429 | 5684 | 246 |
| 179.7 | 138 | 3 | 1201 | -60 | -407 | 20 |
| 180.4 | 365 | 94 | 237 | -149 | -294 | 185 |
| 181.8 | 0 | 11 | 60 | 26 | 1 | 0 |
| 184.2 | 216 | 237 | 215 | 226 | 216 | 226 |
| 185.0 | 1866 | 5353 | 320 | -1310 | 773 | -3161 |
| 186.2 | 51 | 51 | 538 | -166 | 166 | -51 |
| 186.7 | 2588 | 2733 | 131 | 598 | -582 | -2660 |
| 187.6 | 10 | 944 | 457 | 657 | 68 | 97 |
| 190.7 | 4037 | 284 | 27 | -87 | 329 | -1072 |
| 191.5 | 2756 | 229 | 732 | 410 | 1421 | 795 |
| 193.4 | 3332 | 6091 | 20 | 350 | -259 | -4505 |
| 195.2 | 710 | 2273 | 16 | -191 | -107 | 1271 |
| 196.4 | 2579 | 1084 | 940 | 1010 | -1557 | -1672 |
| 197.1 | 123 | 2811 | 1735 | 2208 | 463 | 589 |
| 199.3 | 3009 | 0 | 4 | 0 | -114 | 4 |
| 201.3 | 143 | 1880 | 835 | -1253 | -346 | 519 |
| 202.1 | 3590 | 769 | 1666 | -1132 | -2445 | 1662 |
| 204.3 | 823 | 342 | 6186 | -1454 | 2257 | -530 |
| 205.6 | 664 | 3504 | 517 | -1346 | 586 | -1525 |
| 207.4 | 649 | 2141 | 743 | 1261 | 694 | 1179 |
| 207.9 | 294 | 3973 | 1036 | -2028 | -551 | 1080 |
| 210.8 | 1375 | 1763 | 237 | 646 | 571 | 1557 |
| 211.9 | 2084 | 61 | 2932 | -424 | -2472 | 358 |
| 212.6 | 2354 | 443 | 152 | -259 | -598 | 1021 |
| 213.5 | 337 | 158 | 1401 | 470 | 687 | 230 |
| 215.3 | 21 | 299 | 44 | 115 | 30 | 78 |
| 217.2 | 2024 | 22 | 1470 | 181 | -1725 | -212 |
| 218.9 | 1 | 925 | 394 | -604 | 20 | -31 |
| 220.4 | 5 | 4085 | 2022 | -2874 | 105 | -149 |
| 221.1 | 3555 | 995 | 1979 | 1403 | 2652 | 1881 |
| 222.2 | 1041 | 12 | 6283 | -274 | 2557 | -111 |
| 225.3 | 3779 | 581 | 1410 | -905 | -2308 | 1482 |
| 225.9 | 1728 | 50 | 27 | 37 | 217 | 294 |
| 227.5 | 4 | 176 | 31 | 74 | -11 | -26 |
| 229.0 | 2 | 631 | 149 | -306 | -19 | 38 |
| 231.4 | 11508 | 13 | 72 | -30 | 912 | -380 |
| 231.8 | 35 | 576 | 143 | -287 | 71 | -142 |
| 233.1 | 6232 | 5341 | 91 | -699 | 755 | -5769 |
| 235.8 | 113 | 2475 | 23 | 238 | 51 | 530 |
| 236.5 | 3170 | 962 | 395 | 616 | 1118 | 1746 |
| 242.2 | 3302 | 2162 | 1651 | -1889 | -2335 | 2672 |
| 243.1 | 3345 | 1085 | 443 | -693 | -1217 | 1905 |
| 245.9 | 1 | 8 | 3376 | -163 | -50 | 2 |
| 249.7 | 1422 | 667 | 1443 | -981 | 1433 | -974 |
| 266.2 | 2216 | 621 | 2493 | 1244 | -2351 | -1173 |
| 272.5 | 1355 | 758 | 10192 | 2780 | 3716 | 1014 |
| 273.9 | 252 | 213 | 1871 | -631 | 687 | -232 |
| 277.5 | 9 | 1930 | 1 | 49 | -3 | -133 |
| 285.7 | 1964 | 6399 | 165 | 1028 | -569 | -3545 |
| 286.8 | 791 | 501 | 14 | -82 | -103 | 629 |
| 294.1 | 432 | 5092 | 1136 | 2405 | -701 | -1484 |
| 305.2 | 1572 | 493 | 4583 | 1504 | 2684 | 881 |
| 313.9 | 2274 | 2041 | 150 | 554 | -584 | -2154 |
| 319.6 | 2 | 4268 | 401 | -1308 | 28 | -90 |
| 325.3 | 1287 | 4476 | 4201 | 4336 | -2325 | -2400 |
| ε∞ | 2.927 | 2.905 | 2.916 | 0.003 | 0.003 | 0.018 |

Each line is a damped oscillator, which adds S/(ω₀² − ω² − iγω) to ε∞. A harmonic calculation gives no γ, so for drawing and tabulating the curves it is set to 3 cm⁻¹ plus 2% of ω₀, which is a setting and not a result. The peaks' heights rest on that, and their areas don't. With the complex index N = √ε, the reflectivity at normal incidence is |(N − 1)/(N + 1)|² and the absorption coefficient is 4πω Im N, with ω in cm⁻¹. Where a line is strong enough for its longitudinal frequency to lie well above it compared with the damping, the real part of the permittivity along its polarisation is negative over much of the range between the two, so light of that polarisation is strongly reflected there (a reststrahlen band), with a peak reflectivity that depends on the assumed damping. The permittivity has off-diagonal entries, which mix the polarisations, so these curves from its diagonal are approximate.

| cm⁻¹ | ε xx (real, imaginary) | ε yy (real, imaginary) | ε zz (real, imaginary) | Reflectivity along x, y, z (%) | Mean absorption (cm⁻¹) |
| --- | --- | --- | --- | --- | --- |
| 4 | 9.21, 0.02 | 10.08, 0.03 | 11.32, 0.05 | 25.4 27.1 29.3 | 0.271 |
| 8 | 9.27, 0.04 | 10.18, 0.07 | 11.47, 0.11 | 25.6 27.3 29.6 | 1.15 |
| 12 | 9.38, 0.07 | 10.38, 0.12 | 11.76, 0.18 | 25.8 27.7 30.1 | 2.87 |
| 16 | 9.56, 0.11 | 10.68, 0.19 | 12.25, 0.30 | 26.1 28.2 30.9 | 6.02 |
| 20 | 9.82, 0.17 | 11.17, 0.31 | 13.07, 0.53 | 26.6 29.1 32.1 | 12.2 |
| 24 | 10.23, 0.27 | 11.99, 0.56 | 14.63, 1.15 | 27.4 30.5 34.4 | 27.5 |
| 28 | 10.93, 0.59 | 13.57, 1.47 | 18.16, 4.36 | 28.7 33.0 39.2 | 93.4 |
| 32 | 11.04, 1.40 | 12.88, 3.97 | 5.80, 12.45 | 29.1 33.2 40.4 | 368 |
| 36 | 12.48, 2.43 | 15.68, 7.52 | 8.75, 3.09 | 31.8 38.7 26.3 | 269 |
| 40 | 11.99, 5.43 | 5.77, 14.90 | 12.78, 5.06 | 33.3 44.0 33.9 | 623 |
| 44 | 6.62, 8.22 | 2.78, 6.91 | 6.13, 12.20 | 32.7 30.3 39.9 | 898 |
| 48 | 7.86, 4.37 | 4.14, 3.68 | 4.80, 4.86 | 26.5 19.6 23.8 | 522 |
| 52 | 5.86, 3.93 | 4.50, 2.59 | 6.75, 4.00 | 22.6 16.9 24.2 | 458 |
| 56 | 6.59, 5.58 | 5.33, 1.65 | 4.93, 6.14 | 27.2 17.0 27.4 | 604 |
| 60 | 4.90, 1.89 | 6.93, 1.40 | 6.08, 2.69 | 16.2 20.8 20.5 | 306 |
| 64 | 6.66, 1.28 | 6.56, 3.45 | 6.75, 3.35 | 20.0 22.8 23.0 | 410 |
| 68 | 7.16, 2.12 | 6.03, 1.51 | 6.69, 4.43 | 22.1 18.6 24.9 | 431 |
| 72 | 7.58, 1.35 | 7.43, 1.34 | 7.08, 3.64 | 22.3 21.9 24.1 | 347 |
| 76 | 8.63, 1.93 | 7.18, 2.74 | 4.79, 3.59 | 25.0 22.9 20.2 | 510 |
| 80 | 7.31, 3.33 | 6.83, 1.46 | 5.37, 2.13 | 24.0 20.6 17.9 | 445 |
| 84 | 8.05, 2.33 | 7.95, 1.53 | 6.69, 1.50 | 24.1 23.2 20.3 | 340 |
| 88 | 8.18, 2.75 | 8.35, 1.61 | 8.23, 1.77 | 24.8 24.2 24.0 | 390 |
| 92 | 7.57, 3.42 | 9.91, 3.04 | 8.77, 4.02 | 24.6 28.2 27.4 | 673 |
| 96 | 8.30, 3.05 | 7.24, 5.52 | 6.35, 5.10 | 25.4 27.7 25.9 | 979 |
| 100 | 8.42, 3.36 | 7.25, 2.80 | 6.10, 2.72 | 26.0 23.1 20.6 | 677 |
| 104 | 8.70, 5.31 | 7.83, 4.36 | 7.19, 2.52 | 29.1 26.5 22.6 | 906 |
| 108 | 7.90, 5.25 | 6.47, 2.97 | 7.93, 2.90 | 28.0 21.8 24.5 | 890 |
| 112 | 5.16, 6.05 | 8.01, 2.59 | 7.96, 4.51 | 27.2 24.3 26.9 | 1128 |
| 116 | 4.68, 4.59 | 8.53, 4.28 | 5.76, 4.02 | 22.9 27.4 22.7 | 1203 |
| 120 | 4.92, 3.16 | 8.14, 3.56 | 7.23, 2.54 | 19.2 25.8 22.7 | 882 |
| 124 | 5.70, 2.51 | 9.53, 5.06 | 8.43, 3.31 | 19.4 29.8 25.9 | 970 |
| 128 | 6.57, 2.89 | 7.88, 7.48 | 8.20, 3.58 | 21.9 31.9 25.9 | 1279 |
| 132 | 6.29, 3.47 | 6.19, 7.38 | 9.82, 4.77 | 22.4 30.8 29.8 | 1504 |
| 136 | 6.83, 2.57 | 3.86, 6.46 | 7.96, 6.45 | 21.9 28.2 30.1 | 1655 |
| 140 | 7.55, 4.24 | 4.35, 4.30 | 7.65, 5.42 | 25.8 21.7 28.0 | 1533 |
| 144 | 6.05, 3.04 | 5.10, 4.02 | 7.95, 6.52 | 21.1 21.8 30.3 | 1517 |
| 148 | 7.80, 2.19 | 5.47, 3.39 | 7.90, 5.15 | 23.5 20.8 27.8 | 1214 |
| 152 | 9.83, 3.59 | 6.31, 3.37 | 10.41, 6.71 | 28.6 22.2 32.9 | 1405 |
| 156 | 9.38, 6.41 | 6.86, 3.56 | 10.60, 12.08 | 31.5 23.5 40.1 | 2163 |
| 160 | 7.65, 7.20 | 8.20, 3.38 | 4.01, 12.44 | 31.3 25.6 41.3 | 2614 |
| 164 | 6.36, 6.44 | 10.41, 5.29 | 2.33, 12.01 | 28.8 31.2 42.1 | 2873 |
| 168 | 7.65, 5.38 | 9.65, 9.26 | 0.17, 8.38 | 27.9 35.9 38.8 | 3036 |
| 172 | 8.98, 8.69 | 7.19, 12.40 | 2.00, 6.69 | 34.6 40.1 30.6 | 3455 |
| 176 | 4.50, 9.63 | 0.66, 9.19 | 3.71, 9.58 | 35.8 39.4 36.1 | 4151 |
| 180 | 3.60, 6.62 | 3.82, 5.57 | -2.52, 8.58 | 28.8 25.6 47.0 | 3776 |
| 184 | 6.10, 6.63 | 5.96, 8.51 | -1.09, 4.49 | 29.1 33.2 35.8 | 3380 |
| 188 | 6.07, 8.42 | 2.88, 8.67 | 0.51, 3.52 | 33.0 34.8 23.0 | 3519 |
| 192 | 3.85, 10.63 | 4.02, 9.24 | 2.21, 3.33 | 38.2 35.2 17.3 | 3713 |
| 196 | 1.77, 9.02 | 0.60, 9.92 | 3.56, 4.46 | 37.1 40.9 21.8 | 4206 |
| 200 | 1.28, 8.10 | 0.33, 7.35 | 4.04, 5.66 | 35.7 36.1 25.8 | 4138 |
| 204 | 0.67, 6.66 | 1.19, 7.84 | 2.37, 8.14 | 33.4 35.3 34.1 | 4545 |
| 208 | 2.01, 5.73 | -1.39, 8.65 | 0.48, 6.42 | 27.5 43.5 33.4 | 4708 |
| 212 | 2.12, 6.81 | -2.33, 5.57 | 0.70, 6.16 | 30.8 44.2 31.9 | 4694 |
| 216 | 2.18, 5.92 | -0.62, 4.30 | 0.94, 5.71 | 27.9 32.4 29.8 | 4134 |
| 220 | 3.14, 6.74 | -0.46, 5.43 | 0.62, 7.61 | 29.4 34.3 36.0 | 4662 |
| 224 | 2.88, 7.92 | -1.06, 3.95 | -3.22, 6.46 | 32.9 34.8 48.8 | 5212 |
| 228 | 2.62, 9.06 | 0.29, 3.71 | -2.94, 3.25 | 36.0 25.0 52.0 | 4839 |
| 232 | -0.85, 12.45 | 0.48, 5.39 | -1.47, 2.07 | 47.3 30.3 41.5 | 5408 |
| 236 | -4.87, 8.57 | -1.87, 5.14 | -0.25, 1.85 | 54.9 41.4 22.9 | 5596 |
| 240 | -4.10, 6.04 | -1.93, 3.48 | 0.69, 2.31 | 53.3 42.2 15.6 | 5061 |
| 244 | -4.90, 5.11 | -2.13, 2.73 | 0.48, 3.23 | 58.9 46.4 21.8 | 5417 |
| 248 | -4.26, 2.97 | -1.54, 1.63 | -0.50, 2.91 | 63.8 46.5 28.2 | 5052 |
| 252 | -3.44, 1.92 | -0.93, 1.11 | -0.43, 1.82 | 66.4 41.4 25.6 | 4311 |
| 256 | -2.37, 1.24 | -0.22, 0.78 | 0.48, 1.26 | 65.0 25.1 10.3 | 3184 |
| 260 | -1.40, 1.11 | 0.44, 0.71 | 1.48, 1.38 | 52.2 7.0 6.6 | 2430 |
| 264 | -0.76, 1.48 | 1.01, 0.86 | 2.34, 2.27 | 32.8 3.7 12.0 | 2405 |
| 268 | -0.94, 1.64 | 1.37, 1.05 | 2.34, 3.64 | 35.5 4.6 18.6 | 2928 |
| 272 | -0.84, 1.46 | 1.78, 1.38 | 0.68, 5.71 | 34.7 6.8 30.6 | 3646 |
| 276 | -0.73, 1.07 | 1.96, 1.83 | -2.18, 3.67 | 36.7 9.4 44.1 | 3933 |
| 280 | -0.20, 0.92 | 2.02, 2.13 | -1.59, 1.69 | 22.8 11.1 46.5 | 3321 |
| 284 | 0.09, 1.32 | 2.04, 3.22 | -0.73, 1.06 | 16.1 16.9 36.9 | 3248 |
| 288 | -0.38, 1.29 | 0.52, 3.22 | -0.09, 0.87 | 25.6 21.6 20.0 | 3371 |
| 292 | -0.21, 0.83 | 0.46, 2.82 | 0.39, 0.96 | 24.0 20.0 9.4 | 2929 |
| 296 | 0.08, 0.66 | -0.42, 2.39 | 0.56, 1.03 | 15.5 26.2 7.7 | 2839 |
| 300 | 0.43, 0.65 | -0.13, 1.34 | 0.96, 1.17 | 6.7 20.1 6.1 | 2265 |
| 304 | 0.59, 0.91 | 0.48, 1.07 | 0.84, 1.90 | 6.5 8.8 12.0 | 2382 |
| 308 | 0.49, 0.91 | 0.98, 1.08 | -0.01, 1.52 | 7.6 5.4 18.4 | 2431 |
| 312 | 0.57, 1.04 | 1.39, 1.49 | 0.23, 0.90 | 7.7 7.4 11.8 | 2241 |
| 316 | 0.24, 0.94 | 1.30, 2.02 | 0.64, 0.79 | 11.8 11.2 5.2 | 2364 |
| 320 | 0.36, 0.63 | 0.73, 2.50 | 0.93, 1.02 | 7.9 16.5 5.1 | 2507 |
| 324 | 0.47, 0.65 | 0.02, 2.38 | 0.74, 1.54 | 6.1 21.3 10.1 | 2971 |
| 328 | 0.38, 0.50 | -0.66, 1.62 | -0.01, 1.21 | 6.9 30.1 17.5 | 3060 |
| 332 | 0.51, 0.28 | -0.42, 0.81 | 0.09, 0.60 | 3.4 31.7 15.2 | 2104 |
| 336 | 0.68, 0.19 | -0.05, 0.47 | 0.36, 0.34 | 1.2 23.1 6.7 | 1246 |
| 340 | 0.82, 0.14 | 0.24, 0.31 | 0.57, 0.23 | 0.4 10.6 2.4 | 719 |
| 344 | 0.93, 0.11 | 0.46, 0.23 | 0.74, 0.17 | 0.1 4.0 0.8 | 464 |
| 348 | 1.03, 0.10 | 0.64, 0.18 | 0.88, 0.14 | 0.1 1.5 0.2 | 336 |
| 352 | 1.12, 0.08 | 0.79, 0.15 | 0.99, 0.11 | 0.1 0.5 0.1 | 262 |
| 356 | 1.20, 0.07 | 0.91, 0.12 | 1.09, 0.10 | 0.2 0.2 0.1 | 214 |
| 360 | 1.27, 0.07 | 1.02, 0.11 | 1.18, 0.08 | 0.4 0.1 0.2 | 181 |
| 364 | 1.34, 0.06 | 1.11, 0.09 | 1.26, 0.07 | 0.5 0.1 0.4 | 157 |
| 368 | 1.40, 0.05 | 1.19, 0.08 | 1.33, 0.07 | 0.7 0.2 0.5 | 138 |
| 372 | 1.45, 0.05 | 1.27, 0.07 | 1.39, 0.06 | 0.9 0.4 0.7 | 123 |
| 376 | 1.50, 0.05 | 1.34, 0.07 | 1.45, 0.05 | 1.0 0.5 0.9 | 111 |
| 380 | 1.55, 0.04 | 1.40, 0.06 | 1.50, 0.05 | 1.2 0.7 1.0 | 101 |
| 384 | 1.60, 0.04 | 1.46, 0.05 | 1.55, 0.05 | 1.4 0.9 1.2 | 92.7 |
| 388 | 1.64, 0.04 | 1.51, 0.05 | 1.60, 0.04 | 1.5 1.1 1.4 | 85.5 |
| 392 | 1.68, 0.04 | 1.56, 0.05 | 1.64, 0.04 | 1.7 1.2 1.5 | 79.4 |
| 396 | 1.72, 0.03 | 1.60, 0.04 | 1.68, 0.04 | 1.8 1.4 1.7 | 74.0 |

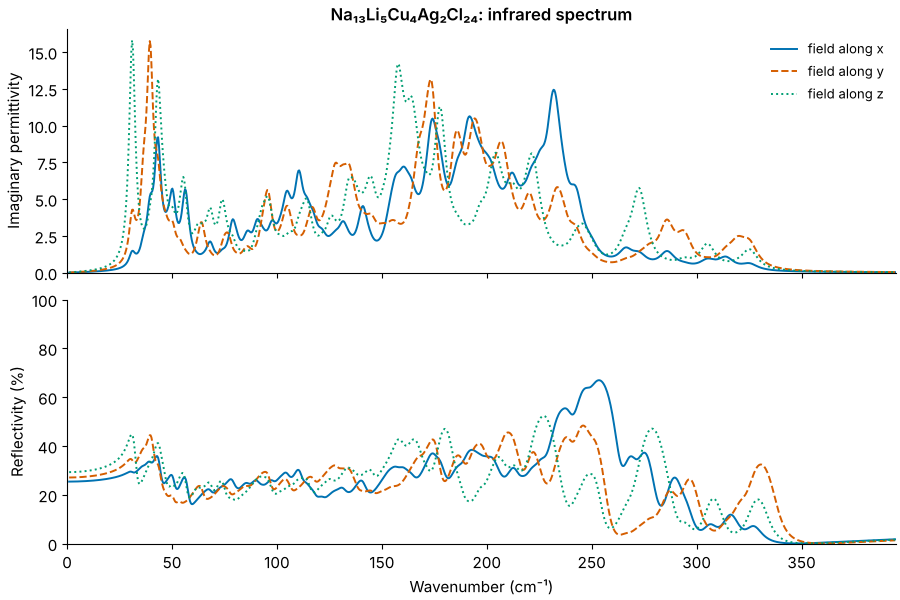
The imaginary permittivity (top) and the reflectivity at normal incidence (bottom) of polymorph F3 of Na13Li5Cu4Ag2Cl24, for light polarised along each Cartesian axis. Each line has an assumed width of 3 cm⁻¹ plus 2% of its frequency.

Without damping, the widest bands of negative permittivity are 250–263 cm⁻¹ along x; 326–338 cm⁻¹ along y; 274–285 cm⁻¹ along z.

## Error bars

The whole strength is 7751 ± 1492 km/mol per formula unit. Worked out again, it changes by 1491.1 with the Born charges raised by the program's estimate of their error. With the field's response in HSE06 instead it is 7927 km/mol per formula unit, which the error bar leaves out.

The error bars are numerical, and rounded up. They leave out the functional's own error, which is usually the larger, and all effects of temperature.

## Limits

Widths are assumed. Overtones, combinations, free carriers and the shifts that a powder's grains cause are left out.
